# Photoelasticity: K2CrPdO5, polymorph S43

The nominal charges in K2CrPdO5 are K +1, Cr +6, Pd +2 and O -2.

The modes are from r²SCAN+rVV10, and the response to a field from r²SCAN, in our DFT code.

A strain changes the refractive indices. The photoelastic tensor p is the slope of the inverse of ε∞ against the strain.

The relaxed cell was strained in each of the six ways, in both senses, with the atoms held at their fractional places. The stress in GPa, positive in tension, and the forces in eV/Å are from r²SCAN+rVV10 on a mesh of 6×5×3 k-points. ε∞ is from r²SCAN on a mesh of 5×4×2. That was only the starting mesh: at a gap of 1.03 eV our DFT code was left to choose the final one, which needn't settle ε∞ itself, and a finer start needn't end on a finer mesh. Shears are engineering strains, and tensors are listed as xx, yy, zz, yz, xz and xy. Our DFT code returned:

```
strain xx +1%
stress 1.9684 0.8326 0.7193 0.0000 -0.0910 0.0000
ε∞ 3.849880 7.909385 4.340801 0.000000 -0.019527 0.000000
O1 -0.53774 0.00000 0.01721
O2 0.53774 0.00000 -0.01721
O3 0.27168 0.00000 -0.19308
O4 -0.27168 0.00000 0.19308
O5 0.10015 0.00000 0.10815
O6 -0.10015 0.00000 -0.10815
O7 0.06745 0.00000 0.11122
O8 -0.06745 0.00000 -0.11122
O9 -0.15485 -0.02131 -0.00972
O10 -0.15485 0.02131 -0.00972
O11 0.15485 0.02131 0.00972
O12 0.15485 -0.02131 0.00972
O13 0.12902 -0.13406 -0.00335
O14 0.01191 -0.05228 -0.02184
O15 -0.01191 -0.05228 0.02184
O16 -0.12902 -0.13406 0.00335
O17 -0.01191 0.05228 0.02184
O18 -0.12902 0.13406 0.00335
O19 0.12902 0.13406 -0.00335
O20 0.01191 0.05228 -0.02184
K1 -0.01337 0.00000 0.02149
K2 -0.02031 0.00000 0.00199
K3 0.02031 0.00000 -0.00199
K4 0.01337 0.00000 -0.02149
K5 -0.01119 0.00000 0.01944
K6 0.01119 0.00000 -0.01944
K7 -0.01479 0.00000 0.00276
K8 0.01479 0.00000 -0.00276
Cr1 -0.36001 0.00000 0.02003
Cr2 -0.05239 0.00000 0.14317
Cr3 0.05239 0.00000 -0.14317
Cr4 0.36001 0.00000 -0.02003
Pd1 -0.10904 0.00000 0.03977
Pd2 0.10904 0.00000 -0.03977
Pd3 0.06875 0.00000 0.05320
Pd4 -0.06875 0.00000 -0.05320

strain xx -1%
stress -2.1089 -0.8966 -0.7728 0.0000 0.0991 0.0000
ε∞ 3.855409 7.959749 4.396972 0.000000 -0.030945 0.000000
O1 0.58593 0.00000 -0.01575
O2 -0.58593 0.00000 0.01575
O3 -0.28383 0.00000 0.20672
O4 0.28383 0.00000 -0.20672
O5 -0.10381 0.00000 -0.11401
O6 0.10381 0.00000 0.11401
O7 -0.06694 0.00000 -0.11681
O8 0.06694 0.00000 0.11681
O9 0.15865 0.02335 0.00855
O10 0.15865 -0.02335 0.00855
O11 -0.15865 -0.02335 -0.00855
O12 -0.15865 0.02335 -0.00855
O13 -0.13246 0.14182 0.00310
O14 -0.01107 0.05442 0.02245
O15 0.01107 0.05442 -0.02245
O16 0.13246 0.14182 -0.00310
O17 0.01107 -0.05442 -0.02245
O18 0.13246 -0.14182 -0.00310
O19 -0.13246 -0.14182 0.00310
O20 -0.01107 -0.05442 0.02245
K1 0.01325 0.00000 -0.01906
K2 0.02315 0.00000 -0.00228
K3 -0.02315 0.00000 0.00228
K4 -0.01325 0.00000 0.01906
K5 0.01177 0.00000 -0.02179
K6 -0.01177 0.00000 0.02179
K7 0.02002 0.00000 -0.00469
K8 -0.02002 0.00000 0.00469
Cr1 0.41259 0.00000 -0.02019
Cr2 0.05752 0.00000 -0.15171
Cr3 -0.05752 0.00000 0.15171
Cr4 -0.41259 0.00000 0.02019
Pd1 0.11212 0.00000 -0.03997
Pd2 -0.11212 0.00000 0.03997
Pd3 -0.07299 0.00000 -0.05588
Pd4 0.07299 0.00000 0.05588

strain yy +1%
stress 0.8251 2.2770 0.6555 0.0000 -0.0215 0.0000
ε∞ 3.849141 8.063023 4.369653 0.000000 -0.027625 0.000000
O1 -0.05900 0.00000 -0.00548
O2 0.05900 0.00000 0.00548
O3 0.04079 0.00000 -0.04894
O4 -0.04079 0.00000 0.04894
O5 0.01293 0.00000 0.05763
O6 -0.01293 0.00000 -0.05763
O7 0.02909 0.00000 0.04899
O8 -0.02909 0.00000 -0.04899
O9 -0.10967 0.00069 -0.01448
O10 -0.10967 -0.00069 -0.01448
O11 0.10967 -0.00069 0.01448
O12 0.10967 0.00069 0.01448
O13 0.14682 -0.24921 0.00415
O14 0.07018 -0.26319 -0.13441
O15 -0.07018 -0.26319 0.13441
O16 -0.14682 -0.24921 -0.00415
O17 -0.07018 0.26319 0.13441
O18 -0.14682 0.24921 -0.00415
O19 0.14682 0.24921 0.00415
O20 0.07018 0.26319 -0.13441
K1 0.01280 0.00000 -0.00573
K2 0.00577 0.00000 -0.00319
K3 -0.00577 0.00000 0.00319
K4 -0.01280 0.00000 0.00573
K5 -0.01652 0.00000 -0.00493
K6 0.01652 0.00000 0.00493
K7 0.00260 0.00000 0.00816
K8 -0.00260 0.00000 -0.00816
Cr1 0.19697 0.00000 -0.28230
Cr2 0.32525 0.00000 0.09001
Cr3 -0.32525 0.00000 -0.09001
Cr4 -0.19697 0.00000 0.28230
Pd1 -0.04255 0.00000 0.02846
Pd2 0.04255 0.00000 -0.02846
Pd3 0.00592 0.00000 0.04404
Pd4 -0.00592 0.00000 -0.04404

strain yy -1%
stress -0.9046 -2.4294 -0.7174 0.0000 0.0202 0.0000
ε∞ 3.856037 7.809230 4.368269 0.000000 -0.022967 0.000000
O1 0.06034 0.00000 0.00597
O2 -0.06034 0.00000 -0.00597
O3 -0.04195 0.00000 0.04937
O4 0.04195 0.00000 -0.04937
O5 -0.01561 0.00000 -0.06203
O6 0.01561 0.00000 0.06203
O7 -0.03056 0.00000 -0.05026
O8 0.03056 0.00000 0.05026
O9 0.11952 -0.00106 0.01530
O10 0.11952 0.00106 0.01530
O11 -0.11952 0.00106 -0.01530
O12 -0.11952 -0.00106 -0.01530
O13 -0.15997 0.26643 -0.00459
O14 -0.07630 0.28108 0.14621
O15 0.07630 0.28108 -0.14621
O16 0.15997 0.26643 0.00459
O17 0.07630 -0.28108 -0.14621
O18 0.15997 -0.26643 0.00459
O19 -0.15997 -0.26643 -0.00459
O20 -0.07630 -0.28108 0.14621
K1 -0.01469 0.00000 0.00731
K2 -0.00696 0.00000 0.00455
K3 0.00696 0.00000 -0.00455
K4 0.01469 0.00000 -0.00731
K5 0.01673 0.00000 0.00489
K6 -0.01673 0.00000 -0.00489
K7 0.00002 0.00000 -0.00938
K8 -0.00002 0.00000 0.00938
Cr1 -0.21383 0.00000 0.30938
Cr2 -0.35625 0.00000 -0.09327
Cr3 0.35625 0.00000 0.09327
Cr4 0.21383 0.00000 -0.30938
Pd1 0.04608 0.00000 -0.02983
Pd2 -0.04608 0.00000 0.02983
Pd3 -0.00941 0.00000 -0.04783
Pd4 0.00941 0.00000 0.04783

strain zz +1%
stress 0.7165 0.6619 1.7810 0.0000 0.1686 0.0000
ε∞ 3.838306 7.955591 4.383760 0.000000 -0.029835 0.000000
O1 -0.06644 0.00000 0.02748
O2 0.06644 0.00000 -0.02748
O3 0.18524 0.00000 -0.20148
O4 -0.18524 0.00000 0.20148
O5 0.17255 0.00000 0.47311
O6 -0.17255 0.00000 -0.47311
O7 0.15999 0.00000 0.46326
O8 -0.15999 0.00000 -0.46326
O9 -0.07794 0.01884 -0.02610
O10 -0.07794 -0.01884 -0.02610
O11 0.07794 -0.01884 0.02610
O12 0.07794 0.01884 0.02610
O13 -0.00781 -0.02090 -0.02172
O14 0.02739 -0.10500 -0.09973
O15 -0.02739 -0.10500 0.09973
O16 0.00781 -0.02090 0.02172
O17 -0.02739 0.10500 0.09973
O18 0.00781 0.02090 0.02172
O19 -0.00781 0.02090 -0.02172
O20 0.02739 0.10500 -0.09973
K1 -0.01341 0.00000 -0.02072
K2 -0.00980 0.00000 -0.02626
K3 0.00980 0.00000 0.02626
K4 0.01341 0.00000 0.02072
K5 0.00675 0.00000 -0.00249
K6 -0.00675 0.00000 0.00249
K7 0.01129 0.00000 0.02443
K8 -0.01129 0.00000 -0.02443
Cr1 0.18501 0.00000 0.25411
Cr2 -0.32258 0.00000 -0.27500
Cr3 0.32258 0.00000 0.27500
Cr4 -0.18501 0.00000 -0.25411
Pd1 -0.02629 0.00000 0.03297
Pd2 0.02629 0.00000 -0.03297
Pd3 0.03062 0.00000 0.06199
Pd4 -0.03062 0.00000 -0.06199

strain zz -1%
stress -0.7758 -0.7105 -1.9136 0.0000 -0.1987 0.0000
ε∞ 3.866430 7.911623 4.353794 0.000000 -0.020720 0.000000
O1 0.06875 0.00000 -0.02954
O2 -0.06875 0.00000 0.02954
O3 -0.19565 0.00000 0.20582
O4 0.19565 0.00000 -0.20582
O5 -0.19055 0.00000 -0.51083
O6 0.19055 0.00000 0.51083
O7 -0.17701 0.00000 -0.49909
O8 0.17701 0.00000 0.49909
O9 0.08005 -0.02051 0.02610
O10 0.08005 0.02051 0.02610
O11 -0.08005 0.02051 -0.02610
O12 -0.08005 -0.02051 -0.02610
O13 0.00746 0.02235 0.02159
O14 -0.02935 0.11209 0.10295
O15 0.02935 0.11209 -0.10295
O16 -0.00746 0.02235 -0.02159
O17 0.02935 -0.11209 -0.10295
O18 -0.00746 -0.02235 -0.02159
O19 0.00746 -0.02235 0.02159
O20 -0.02935 -0.11209 0.10295
K1 0.01310 0.00000 0.02592
K2 0.01142 0.00000 0.02909
K3 -0.01142 0.00000 -0.02909
K4 -0.01310 0.00000 -0.02592
K5 -0.00568 0.00000 0.00162
K6 0.00568 0.00000 -0.00162
K7 -0.00924 0.00000 -0.03020
K8 0.00924 0.00000 0.03020
Cr1 -0.20158 0.00000 -0.28494
Cr2 0.34785 0.00000 0.30936
Cr3 -0.34785 0.00000 -0.30936
Cr4 0.20158 0.00000 0.28494
Pd1 0.02630 0.00000 -0.03327
Pd2 -0.02630 0.00000 0.03327
Pd3 -0.03215 0.00000 -0.06401
Pd4 0.03215 0.00000 0.06401

strain yz +2%
stress -0.0288 -0.0522 -0.0203 1.1310 -0.0058 -0.0264
ε∞ 3.852861 7.932223 4.368629 -0.026420 -0.024821 0.003810
O1 0.00078 -0.01306 0.00096
O2 -0.00078 0.01306 -0.00096
O3 -0.00071 -0.06924 0.00004
O4 0.00071 0.06924 -0.00004
O5 -0.00218 0.09897 -0.00105
O6 0.00218 -0.09897 0.00105
O7 0.00050 0.06843 -0.00107
O8 -0.00050 -0.06843 0.00107
O9 0.14516 -0.05128 0.05065
O10 -0.13427 -0.04468 -0.04705
O11 -0.14516 0.05128 -0.05065
O12 0.13427 0.04468 0.04705
O13 0.00493 0.02140 -0.04222
O14 0.07621 -0.24992 -0.21636
O15 0.08493 0.27538 -0.23241
O16 0.00396 -0.02615 -0.04500
O17 -0.07621 0.24992 0.21636
O18 -0.00493 -0.02140 0.04222
O19 -0.00396 0.02615 0.04500
O20 -0.08493 -0.27538 0.23241
K1 -0.00020 -0.00038 0.00205
K2 0.00012 -0.01059 -0.00048
K3 -0.00012 0.01059 0.00048
K4 0.00020 0.00038 -0.00205
K5 0.00097 -0.00496 0.00093
K6 -0.00097 0.00496 -0.00093
K7 0.00101 0.01090 -0.00288
K8 -0.00101 -0.01090 0.00288
Cr1 -0.01043 -0.57041 0.01536
Cr2 -0.00363 0.15149 0.00188
Cr3 0.00363 -0.15149 -0.00188
Cr4 0.01043 0.57041 -0.01536
Pd1 0.00040 0.02436 -0.00005
Pd2 -0.00040 -0.02436 0.00005
Pd3 -0.00247 0.08962 -0.00068
Pd4 0.00247 -0.08962 0.00068

strain yz -2%
stress -0.0288 -0.0522 -0.0203 -1.1310 -0.0058 0.0264
ε∞ 3.853001 7.933187 4.368954 0.026496 -0.024792 -0.003763
O1 0.00078 0.01306 0.00096
O2 -0.00078 -0.01306 -0.00096
O3 -0.00071 0.06924 0.00004
O4 0.00071 -0.06924 -0.00004
O5 -0.00218 -0.09897 -0.00105
O6 0.00218 0.09897 0.00105
O7 0.00050 -0.06843 -0.00107
O8 -0.00050 0.06843 0.00107
O9 -0.13427 0.04468 -0.04705
O10 0.14516 0.05128 0.05065
O11 0.13427 -0.04468 0.04705
O12 -0.14516 -0.05128 -0.05065
O13 -0.00396 -0.02615 0.04500
O14 -0.08493 0.27538 0.23241
O15 -0.07621 -0.24992 0.21636
O16 -0.00493 0.02140 0.04222
O17 0.08493 -0.27538 -0.23241
O18 0.00396 0.02615 -0.04500
O19 0.00493 -0.02140 -0.04222
O20 0.07621 0.24992 -0.21636
K1 -0.00020 0.00038 0.00205
K2 0.00012 0.01059 -0.00048
K3 -0.00012 -0.01059 0.00048
K4 0.00020 -0.00038 -0.00205
K5 0.00097 0.00496 0.00093
K6 -0.00097 -0.00496 -0.00093
K7 0.00101 -0.01090 -0.00288
K8 -0.00101 0.01090 0.00288
Cr1 -0.01043 0.57041 0.01536
Cr2 -0.00363 -0.15149 0.00188
Cr3 0.00363 0.15149 -0.00188
Cr4 0.01043 -0.57041 -0.01536
Pd1 0.00040 -0.02436 -0.00005
Pd2 -0.00040 0.02436 0.00005
Pd3 -0.00247 -0.08962 -0.00068
Pd4 0.00247 0.08962 0.00068

strain xz +2%
stress -0.2203 -0.0741 0.3181 0.0000 1.3013 0.0000
ε∞ 3.837533 7.915742 4.371549 0.000000 -0.017083 0.000000
O1 0.01634 0.00000 -0.07818
O2 -0.01634 0.00000 0.07818
O3 -0.41090 0.00000 0.38498
O4 0.41090 0.00000 -0.38498
O5 0.20215 0.00000 0.32236
O6 -0.20215 0.00000 -0.32236
O7 0.18510 0.00000 0.32088
O8 -0.18510 0.00000 -0.32088
O9 -0.00459 0.12589 -0.10848
O10 -0.00459 -0.12589 -0.10848
O11 0.00459 -0.12589 0.10848
O12 0.00459 0.12589 0.10848
O13 0.00707 -0.01070 -0.01390
O14 -0.04449 0.08969 0.06993
O15 0.04449 0.08969 -0.06993
O16 -0.00707 -0.01070 0.01390
O17 0.04449 -0.08969 -0.06993
O18 -0.00707 0.01070 0.01390
O19 0.00707 0.01070 -0.01390
O20 -0.04449 -0.08969 0.06993
K1 0.01591 0.00000 -0.00164
K2 -0.01752 0.00000 -0.03911
K3 0.01752 0.00000 0.03911
K4 -0.01591 0.00000 0.00164
K5 0.03219 0.00000 -0.01694
K6 -0.03219 0.00000 0.01694
K7 0.01561 0.00000 -0.00591
K8 -0.01561 0.00000 0.00591
Cr1 0.00127 0.00000 0.39653
Cr2 0.32341 0.00000 -0.66908
Cr3 -0.32341 0.00000 0.66908
Cr4 -0.00127 0.00000 -0.39653
Pd1 0.02607 0.00000 -0.02550
Pd2 -0.02607 0.00000 0.02550
Pd3 0.06044 0.00000 0.03716
Pd4 -0.06044 0.00000 -0.03716

strain xz -2%
stress 0.1599 0.0090 -0.4154 0.0000 -1.3022 0.0000
ε∞ 3.870310 7.967449 4.368298 0.000000 -0.033361 0.000000
O1 -0.01625 0.00000 0.08144
O2 0.01625 0.00000 -0.08144
O3 0.37231 0.00000 -0.35505
O4 -0.37231 0.00000 0.35505
O5 -0.21261 0.00000 -0.35088
O6 0.21261 0.00000 0.35088
O7 -0.19581 0.00000 -0.34145
O8 0.19581 0.00000 0.34145
O9 0.01247 -0.12884 0.11187
O10 0.01247 0.12884 0.11187
O11 -0.01247 0.12884 -0.11187
O12 -0.01247 -0.12884 -0.11187
O13 -0.00505 0.01153 0.01626
O14 0.04477 -0.08460 -0.06973
O15 -0.04477 -0.08460 0.06973
O16 0.00505 0.01153 -0.01626
O17 -0.04477 0.08460 0.06973
O18 0.00505 -0.01153 -0.01626
O19 -0.00505 -0.01153 0.01626
O20 0.04477 0.08460 -0.06973
K1 -0.01177 0.00000 0.00360
K2 0.01860 0.00000 0.04050
K3 -0.01860 0.00000 -0.04050
K4 0.01177 0.00000 -0.00360
K5 -0.03385 0.00000 0.01464
K6 0.03385 0.00000 -0.01464
K7 -0.01585 0.00000 0.00466
K8 0.01585 0.00000 -0.00466
Cr1 -0.01499 0.00000 -0.41062
Cr2 -0.28008 0.00000 0.66519
Cr3 0.28008 0.00000 -0.66519
Cr4 0.01499 0.00000 0.41062
Pd1 -0.02508 0.00000 0.02646
Pd2 0.02508 0.00000 -0.02646
Pd3 -0.06224 0.00000 -0.04056
Pd4 0.06224 0.00000 0.04056

strain xy +2%
stress -0.0410 -0.0774 -0.0313 -0.0266 -0.0002 1.4581
ε∞ 3.852402 7.927886 4.368983 0.018977 -0.025372 -0.014023
O1 0.00066 -0.09386 -0.00060
O2 -0.00066 0.09386 0.00060
O3 -0.00106 0.04091 0.00038
O4 0.00106 -0.04091 -0.00038
O5 -0.00159 0.01986 -0.00352
O6 0.00159 -0.01986 0.00352
O7 -0.00183 0.05649 -0.00145
O8 0.00183 -0.05649 0.00145
O9 -0.03401 -0.22856 0.15377
O10 0.05248 -0.23377 -0.15401
O11 0.03401 0.22856 -0.15377
O12 -0.05248 0.23377 0.15401
O13 -0.25056 0.28658 0.00181
O14 -0.09100 0.14489 0.07971
O15 -0.08976 -0.13949 0.07403
O16 -0.22881 -0.25512 0.00423
O17 0.09100 -0.14489 -0.07971
O18 0.25056 -0.28658 -0.00181
O19 0.22881 0.25512 -0.00423
O20 0.08976 0.13949 -0.07403
K1 -0.00129 0.02263 0.00139
K2 0.00115 0.00006 0.00040
K3 -0.00115 -0.00006 -0.00040
K4 0.00129 -0.02263 -0.00139
K5 0.00154 0.00400 -0.00126
K6 -0.00154 -0.00400 0.00126
K7 0.00042 -0.01856 -0.00205
K8 -0.00042 0.01856 0.00205
Cr1 -0.00651 0.37784 0.01055
Cr2 -0.02497 0.63293 -0.00510
Cr3 0.02497 -0.63293 0.00510
Cr4 0.00651 -0.37784 -0.01055
Pd1 0.00575 -0.10205 -0.00195
Pd2 -0.00575 0.10205 0.00195
Pd3 -0.00405 0.04008 -0.00392
Pd4 0.00405 -0.04008 0.00392

strain xy -2%
stress -0.0410 -0.0774 -0.0313 0.0266 -0.0002 -1.4581
ε∞ 3.852459 7.928073 4.368984 -0.019133 -0.025446 0.014010
O1 0.00066 0.09386 -0.00060
O2 -0.00066 -0.09386 0.00060
O3 -0.00106 -0.04091 0.00038
O4 0.00106 0.04091 -0.00038
O5 -0.00159 -0.01986 -0.00352
O6 0.00159 0.01986 0.00352
O7 -0.00183 -0.05649 -0.00145
O8 0.00183 0.05649 0.00145
O9 0.05248 0.23377 -0.15401
O10 -0.03401 0.22856 0.15377
O11 -0.05248 -0.23377 0.15401
O12 0.03401 -0.22856 -0.15377
O13 0.22881 -0.25512 -0.00423
O14 0.08976 -0.13949 -0.07403
O15 0.09100 0.14489 -0.07971
O16 0.25056 0.28658 -0.00181
O17 -0.08976 0.13949 0.07403
O18 -0.22881 0.25512 0.00423
O19 -0.25056 -0.28658 0.00181
O20 -0.09100 -0.14489 0.07971
K1 -0.00129 -0.02263 0.00139
K2 0.00115 -0.00006 0.00040
K3 -0.00115 0.00006 -0.00040
K4 0.00129 0.02263 -0.00139
K5 0.00154 -0.00400 -0.00126
K6 -0.00154 0.00400 0.00126
K7 0.00042 0.01856 -0.00205
K8 -0.00042 -0.01856 0.00205
Cr1 -0.00651 -0.37784 0.01055
Cr2 -0.02497 -0.63293 -0.00510
Cr3 0.02497 0.63293 0.00510
Cr4 0.00651 0.37784 -0.01055
Pd1 0.00575 0.10205 -0.00195
Pd2 -0.00575 -0.10205 0.00195
Pd3 -0.00405 -0.04008 -0.00392
Pd4 0.00405 0.04008 0.00392
```

For the strain xx, ε∞ xx has the slope (3.849880 − 3.855409)/0.02 = -0.2764. The slope of the inverse is −ε∞⁻¹ (slope) ε∞⁻¹. Here and for the indices, ε∞ is the unstrained one of the permittivity's run, from a mesh of 5×4×2, whose xx, yy, zz, yz, xz and xy are 3.8518, 7.9166, 4.3675, 0.0000, -0.0256, 0.0000. With the light's pairs xx, yy, zz, yz, xz and xy as rows and the strains as columns, and averaged over the symmetry, p with the atoms held is:

```
 0.018   0.023   0.095   0.000   0.055   0.000
 0.040  -0.202  -0.035   0.000   0.021   0.000
 0.147  -0.003  -0.078   0.000  -0.005   0.000
 0.000   0.000   0.000   0.038   0.000  -0.027
-0.033   0.014   0.027   0.000  -0.024   0.000
 0.000   0.000   0.000  -0.006   0.000   0.023
```

The strain's forces shift the atoms by the inverse of the force constants times those forces, and the Raman tensors turn the shifts into a further change of ε∞, 4π/V times their product. That adds:

```
 0.248   0.208   0.139   0.000  -0.032   0.000
 0.093   0.157   0.165   0.000  -0.010   0.000
 0.136   0.212   0.394   0.000  -0.004   0.000
 0.000   0.000   0.000  -0.072   0.000   0.028
 0.031  -0.012   0.007   0.000   0.080   0.000
 0.000   0.000   0.000   0.002   0.000  -0.083
```

So the whole tensor is:

```
 0.266   0.231   0.234   0.000   0.023   0.000
 0.133  -0.045   0.130   0.000   0.011   0.000
 0.283   0.209   0.316   0.000  -0.009   0.000
 0.000   0.000   0.000  -0.034   0.000   0.001
-0.001   0.002   0.034   0.000   0.056   0.000
 0.000   0.000   0.000  -0.004   0.000  -0.060
```

The strain yy was repeated from a mesh of 7×5×3, which returned these values of ε∞ for its two senses:

```
3.849517 8.059554 4.369969 0.000000 -0.027193 0.000000
3.856000 7.805498 4.368330 0.000000 -0.022601 0.000000
```

Its largest entry is p₃₃ = 0.316. The entries with the atoms held miss the crystal's symmetry by up to 0.0004, the tests of the frequencies move the ions' part by up to 0.0013, and the Raman tensors' error by up to 0.0014. That repeat moves its column by up to 0.0014. In quadrature, and rounded up, that is ±0.003. The cutoff and the size of the strains weren't tested.

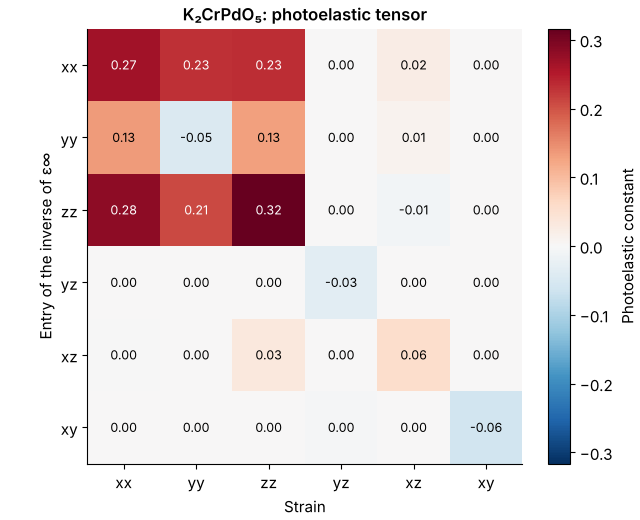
The photoelastic constants of polymorph S43 of K2CrPdO5, with the atoms free: the change of each entry of the inverse of ε∞ for each strain.

The same stresses and forces give the elastic constants in GPa, with the atoms free:

```
 81.5   26.1   19.9    0.0   -3.2    0.0
 26.1  136.4   24.6    0.0    0.2    0.0
 19.9   24.6   51.9    0.0    0.0    0.0
  0.0    0.0    0.0   14.4    0.0    2.0
 -3.2    0.2    0.0    0.0   21.6    0.0
  0.0    0.0    0.0    2.0    0.0   17.1
```

Their inverse gives the strains for a pressure of 1 GPa as -0.7664, -0.3193, -1.4819, 0.0000, -0.1096, 0.0000%. Through p, ε∞ then changes by 0.09293, 0.17645 and 0.14315 along x, y and z, and over 2n that is 0.02368, 0.03136 and 0.03425 in the index for each GPa.

Sound bends light in proportion to n⁶p²/ρv³. The density ρ is 3883 kg/m³, and the speed v of a compression along each axis, taken as √(C/ρ) with that axis's own constant, is 4581, 5926 and 3655 m/s. With the light's polarisation as rows and the sound's direction as columns, the figures in 10⁻¹⁵ s³/kg are:

```
10.81   3.77  16.53
23.64   1.25  44.16
17.87   4.48  43.92
```

That leaves out the coupling to shear waves along an axis of low symmetry.

The error bars are numerical, and rounded up. They leave out the functional's own error, which is usually the larger, and all effects of temperature.

These are this log's own runs. The modes and the unstrained crystal's tensors are from those of the earlier logs, whose wall times name their builds.

```
Our DFT code, r²SCAN+rVV10, the stress and forces of a strained cell: 36 atoms (P2_1/m at rest), 6×5×3 k-points, 500 eV, 7 s (median of 12 runs) on one NVIDIA H100 GPU
Our DFT code, r²SCAN, ε∞ of a strained cell: 36 atoms (P2_1/m at rest), 5×4×2 k-points, 500 eV, 126 s (median of 12 runs) on one NVIDIA H100 GPU; the unmoved cell's ε∞ took 5 s, but in a newer build
Our DFT code, r²SCAN, ε∞ of a strained cell, from a finer mesh: 36 atoms (P2_1/m at rest), 7×5×3 k-points, 500 eV, 5.1 min (median of 2 runs) on one NVIDIA H100 GPU
```
